# The statistical mechanics of TiSi3PbSe9

The nominal charges in TiSi3PbSe9 are Ti +4, Si +4, Pb +2 and Se -2. This works out the orderings within each of its polymorphs, which polymorph is lowest at each temperature, and whether it would split into other compounds. These energies come from a learned interatomic potential, not from DFT, and are for static structures at zero pressure. Heights are in meV per atom above the lowest state that the search found. A structure is given by its space group, its conventional cell in Å and degrees, and one atom of each site, with its Wyckoff position and fractional coordinates. Wave vectors and meshes refer to the primitive cell that was calculated, which isn't always the one printed. An atom's neighbours are those within 1.2 times the distance of its nearest, with each distance scaled by the two atoms' covalent radii, and any within the sum of those radii.

## Exchanges

The energy in eV to exchange two atoms and relax, from the cheapest to the dearest exchange tried:
In S1, in a cell of 56 atoms: Si with Ti, 0.70 to 1.61; Si with Pb, 2.53 to 2.99; Ti with Pb, 0.98 to 1.96.
In S2, in a cell of 56 atoms: Si with Ti, 1.11 to 1.71; Si with Pb, 2.58 to 2.97; Ti with Pb, 1.37 to 2.12.
In S3, in a cell of 42 atoms: Si with Ti, 0.44 to 1.18; Si with Pb, 0.82 to 2.72; Ti with Pb, 0.44 to 2.16.
In S4, in a cell of 56 atoms: Si with Ti, 0.67 to 1.63; Si with Pb, 2.68 to 2.98; Ti with Pb, 0.96 to 2.77.
In S10, in a cell of 56 atoms: Si with Ti, 0.48 to 1.37; Si with Pb, 1.56 to 3.28; Ti with Pb, 1.55 to 2.84.
In S13, in a cell of 56 atoms: Si with Ti, 1.37 to 1.48; Si with Pb, 2.09 to 2.40; Ti with Pb, 0.72 to 2.34.
In S15, in a cell of 42 atoms: Si with Ti, 1.16 to 1.58; Si with Pb, 2.17 to 2.61; Ti with Pb, 1.04 to 2.22.
In S17, in a cell of 56 atoms: Si with Ti, 1.26 to 1.80; Si with Pb, 1.45 to 2.73; Ti with Pb, 0.97 to 3.48.
In S21, in a cell of 42 atoms: Si with Ti, 1.41 to 1.64; Si with Pb, 2.14 to 2.49; Ti with Pb, 0.90 to 2.40.
In S23, in a cell of 56 atoms: Si with Ti, 1.05 to 1.79; Si with Pb, 1.56 to 2.75; Ti with Pb, 0.97 to 3.55.
In S26, in a cell of 42 atoms: Si with Ti, 1.05 to 1.44; Si with Pb, 2.08 to 2.59; Ti with Pb, 0.94 to 2.28.
In S27, in a cell of 42 atoms: Si with Ti, 0.91 to 1.57; Si with Pb, 1.37 to 2.32; Ti with Pb, 1.11 to 2.13.

## Framework F1

Framework F1 was taken from state S3. In its cell of 42 atoms, Si, Ti and Pb share sites, which gives 100100 arrangements. With the shared sites taken as alike it has space group Cm, and 2 symmetry operations map the cell on itself. 1537 distinct ones were relaxed. A lattice cluster expansion proposed most of them, by importance sampling, but every energy is the potential's own. In 1316 the atoms left the framework as they relaxed.

At 300 K, kT = 0.02585 eV. For F1, the 10 largest terms g exp(−ΔE/kT), with ΔE in eV for the cell of 42 atoms above its lowest ordering, and g the number of arrangements that an ordering stands for:
1 × exp(−0.0000/0.02585) = 1
1 × exp(−0.3697/0.02585) = 6.15e-07
1 × exp(−0.4384/0.02585) = 4.325e-08
1 × exp(−0.4387/0.02585) = 4.262e-08
1 × exp(−0.4463/0.02585) = 3.176e-08
1 × exp(−0.4688/0.02585) = 1.33e-08
1 × exp(−0.4901/0.02585) = 5.854e-09
1 × exp(−0.5139/0.02585) = 2.33e-09
1 × exp(−0.5220/0.02585) = 1.7e-09
1 × exp(−0.5261/0.02585) = 1.45e-09
The other 1527 orderings add 3.699e-09.
Z = 1, so F = −kT ln Z = 0.0000 eV for the cell, or 0.00 meV/atom. The mean ΔE is 0.0000 eV, so S = ln Z + ⟨ΔE⟩/kT = 0.000 + 0.000 = 0.000 k for the cell, against ln 100100 = 11.514 k for a random arrangement.

At 900 K, kT = 0.07756 eV. For F1, the 10 largest terms g exp(−ΔE/kT), with ΔE in eV for the cell of 42 atoms above its lowest ordering, and g the number of arrangements that an ordering stands for:
1 × exp(−0.0000/0.07756) = 1
1 × exp(−0.3697/0.07756) = 0.008504
1 × exp(−0.4384/0.07756) = 0.00351
1 × exp(−0.4387/0.07756) = 0.003493
1 × exp(−0.4463/0.07756) = 0.003167
1 × exp(−0.4688/0.07756) = 0.002369
1 × exp(−0.4901/0.07756) = 0.001802
1 × exp(−0.5139/0.07756) = 0.001326
1 × exp(−0.5220/0.07756) = 0.001194
1 × exp(−0.5261/0.07756) = 0.001132
The other 1527 orderings add 0.01122.
Z = 1.038, so F = −kT ln Z = -0.0029 eV for the cell, or -0.07 meV/atom. The mean ΔE is 0.0179 eV, so S = ln Z + ⟨ΔE⟩/kT = 0.037 + 0.230 = 0.267 k for the cell, against ln 100100 = 11.514 k for a random arrangement.

For F1 against temperature: the mean energy and the free energy of the arrangements (meV/atom above the lowest state, without vibrations), their entropy and heat capacity (k per atom), the lowest ordering's share, and the Warren–Cowley parameters of nearest shared sites (Si-Ti, Si-Pb, Ti-Pb), which are negative where unlike neighbours are commoner than by chance. Where the atoms' sizes differ much, that shell can miss the longer bonds, and since the parameters are normalised by the overall composition they can then pass their usual bounds. An ordering's symmetry copies count as arrangements here. A random arrangement's entropy is 0.274 k per atom.
100 K: E +0.7, F +0.7, S 0.000, C 0.000, lowest 100%, α 0.07 1.00 -4.56
200 K: E +0.7, F +0.7, S 0.000, C 0.000, lowest 100%, α 0.07 1.00 -4.56
300 K: E +0.7, F +0.7, S 0.000, C 0.000, lowest 100%, α 0.07 1.00 -4.56
450 K: E +0.7, F +0.7, S 0.000, C 0.000, lowest 100%, α 0.07 1.00 -4.55
600 K: E +0.8, F +0.7, S 0.000, C 0.003, lowest 100%, α 0.07 1.00 -4.55
750 K: E +0.9, F +0.7, S 0.002, C 0.014, lowest 99%, α 0.08 0.99 -4.54
900 K: E +1.2, F +0.7, S 0.006, C 0.035, lowest 96%, α 0.09 0.98 -4.51; 1.5% has left the framework
1050 K: E +1.8, F +0.5, S 0.014, C 0.065, lowest 91%, α 0.11 0.94 -4.43; 4.3% has left the framework
1200 K: E +2.8, F +0.3, S 0.025, C 0.095, lowest 84%, α 0.14 0.89 -4.31; 9.1% has left the framework
1500 K: E +5.8, F -0.7, S 0.050, C 0.125, lowest 63%, α 0.23 0.74 -3.96; 23% has left the framework
1800 K: E +8.9, F -2.3, S 0.072, C 0.114, lowest 44%, α 0.31 0.60 -3.61; 39% has left the framework

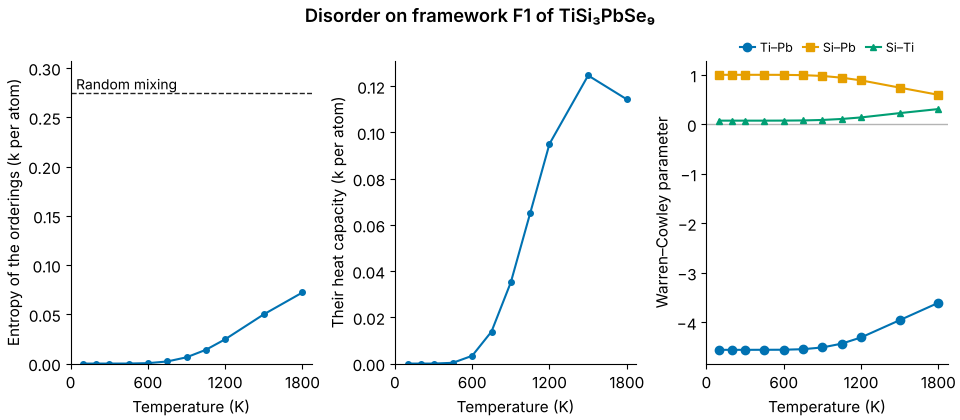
The orderings of framework F1 in equilibrium, without vibrations. Their entropy is 0.000 k per atom at 300 K and 0.006 at 900 K, against 0.274 for random mixing. A negative Warren–Cowley parameter means that unlike neighbours are commoner than by chance; up to 39% of the weight is on orderings that left the framework.

The lowest ordering of F1:
P1; a 3.602, b 9.347, c 33.184, α 90.7, β 93.1, γ 101.1
Ti 0.883 0.778 0.706
Ti 0.193 0.690 0.407
Ti 0.851 0.338 0.072
Si 0.784 0.400 0.884
Si 0.948 0.718 0.894
Si 0.551 0.073 0.747
Si 0.460 0.073 0.563
Si 0.614 0.394 0.550
Si 0.525 0.395 0.367
Si 0.120 0.722 0.227
Si 0.274 0.041 0.216
Si 0.183 0.043 0.030
Pb 0.199 0.423 0.693
Pb 0.875 0.043 0.420
Pb 0.535 0.692 0.085
Se 0.011 0.961 0.779
Se 0.848 0.577 0.837
Se 0.529 0.876 0.899
Se 0.342 0.655 0.747
Se 0.785 0.640 0.647
Se 0.675 0.311 0.756
Se 0.471 0.975 0.683
Se 0.885 0.542 0.941
Se 0.203 0.242 0.879
Se 0.290 0.826 0.466
Se 0.496 0.202 0.505
Se 0.187 0.548 0.542
Se 0.607 0.495 0.430
Se 0.064 0.505 0.334
Se 0.401 0.157 0.357
Se 0.734 0.813 0.365
Se 0.579 0.265 0.608
Se 0.887 0.919 0.570
Se 0.949 0.475 0.131
Se 0.157 0.855 0.169
Se 0.849 0.197 0.211
Se 0.264 0.142 0.094
Se 0.723 0.155 0.998
Se 0.059 0.805 0.021
Se 0.392 0.461 0.031
Se 0.235 0.908 0.273
Se 0.545 0.566 0.232
Ti has 5 Se at 2.30–2.67 Å; Si has 4 Se at 2.20–2.34 Å; Pb has 5 Se at 2.74–3.12 Å.
Volume 26.06 Å³/atom. Energy +0.7 meV/atom.

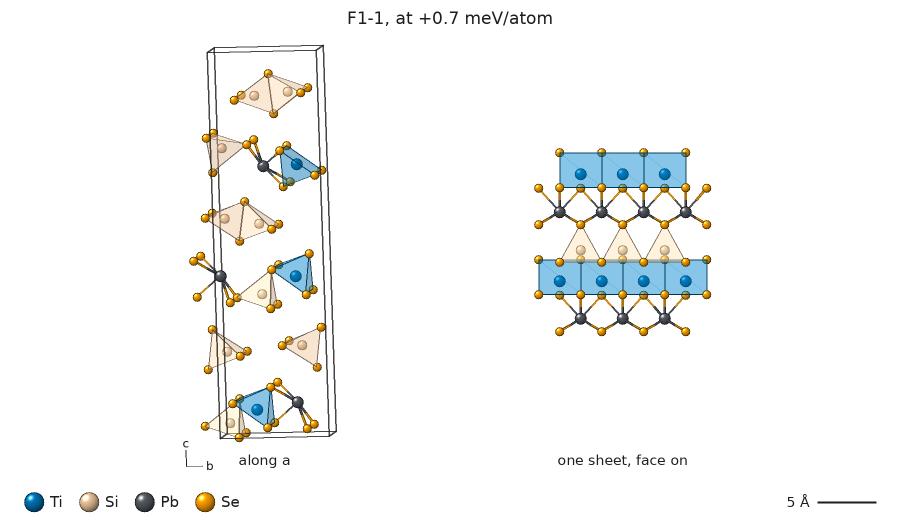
F1-1, at +0.7 meV/atom, seen along a (left) and as one sheet, face on (right), with its conventional cell outlined. Polyhedra are drawn round Ti and Si.

The special quasirandom structure of F1, relaxed:
P1; a 3.618, b 9.259, c 33.101, α 92.0, β 92.0, γ 98.0
Ti 0.688 0.963 0.554
Ti 0.630 0.314 0.405
Ti 0.979 0.020 0.011
Si 0.791 0.589 0.873
Si 0.535 0.279 0.699
Si 0.644 0.953 0.753
Si 0.591 0.639 0.546
Si 0.083 0.006 0.419
Si 0.260 0.609 0.377
Si 0.558 0.186 0.236
Si 0.437 0.875 0.218
Si 0.634 0.369 0.071
Pb 0.210 0.298 0.904
Pb 0.124 0.619 0.683
Pb 0.322 0.728 0.104
Se 0.187 0.043 0.790
Se 0.694 0.371 0.839
Se 0.727 0.001 0.939
Se 0.075 0.367 0.739
Se 0.518 0.389 0.641
Se 0.651 0.712 0.749
Se 0.544 0.034 0.689
Se 0.793 0.521 0.938
Se 0.336 0.733 0.857
Se 0.602 0.153 0.459
Se 0.651 0.800 0.495
Se 0.032 0.481 0.543
Se 0.205 0.494 0.436
Se 0.709 0.507 0.341
Se 0.453 0.846 0.376
Se 0.074 0.170 0.365
Se 0.650 0.780 0.604
Se 0.247 0.129 0.565
Se 0.138 0.339 0.115
Se 0.494 0.062 0.175
Se 0.877 0.717 0.209
Se 0.922 0.960 0.080
Se 0.428 0.841 0.985
Se 0.560 0.229 0.013
Se 0.740 0.594 0.047
Se 0.500 0.998 0.279
Se 0.117 0.342 0.245
Ti has 4 or 6 Se at 2.37–2.82 Å; Si has 4 or 5 Se at 2.20–2.84 Å; Pb has 4 or 5 Se at 2.82–3.31 Å; Se–Se contacts of 2.35 Å.
Volume 26.11 Å³/atom. Energy +86.7 meV/atom.

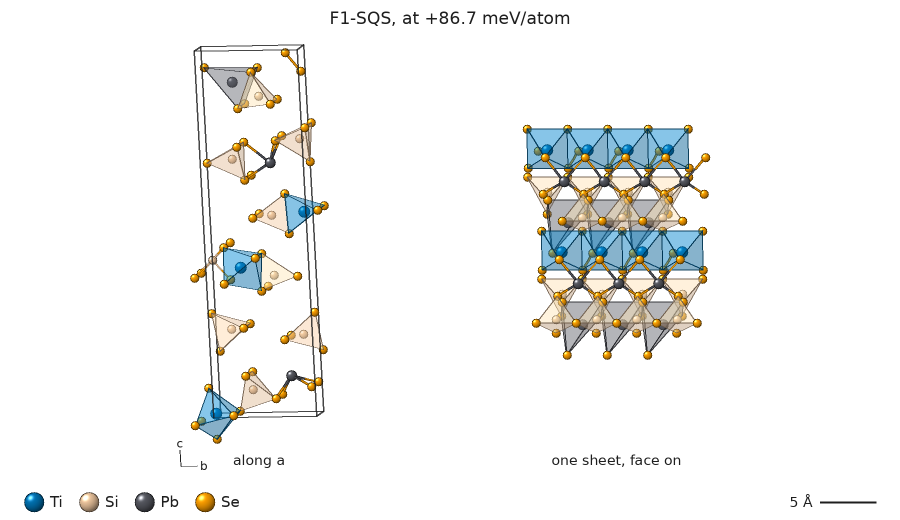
F1-SQS, at +86.7 meV/atom, seen along a (left) and as one sheet, face on (right), with its conventional cell outlined. Polyhedra are drawn round Ti, Si and Pb where four to nine neighbours enclose it.

## Framework F2

Framework F2 was taken from state S10. In its cell of 56 atoms, Si and Ti share sites, which gives 1820 arrangements. With the shared sites taken as alike it has space group P1, and 1 symmetry operations map the cell on itself. Symmetry leaves 1820 distinct ones, and all were relaxed. In 562 the atoms left the framework as they relaxed.

At 300 K, kT = 0.02585 eV. For F2, the 10 largest terms g exp(−ΔE/kT), with ΔE in eV for the cell of 56 atoms above its lowest ordering, and g the number of arrangements that an ordering stands for:
1 × exp(−0.0000/0.02585) = 1
1 × exp(−0.5433/0.02585) = 7.477e-10
1 × exp(−0.5444/0.02585) = 7.16e-10
1 × exp(−0.6580/0.02585) = 8.833e-12
1 × exp(−0.6609/0.02585) = 7.909e-12
1 × exp(−0.6794/0.02585) = 3.861e-12
1 × exp(−0.6801/0.02585) = 3.762e-12
1 × exp(−0.7436/0.02585) = 3.226e-13
1 × exp(−0.8450/0.02585) = 6.381e-15
1 × exp(−0.8539/0.02585) = 4.522e-15
The other 1810 orderings add 5.995e-15.
Z = 1, so F = −kT ln Z = 0.0000 eV for the cell, or 0.00 meV/atom. The mean ΔE is 0.0000 eV, so S = ln Z + ⟨ΔE⟩/kT = 0.000 + 0.000 = 0.000 k for the cell, against ln 1820 = 7.507 k for a random arrangement.

At 900 K, kT = 0.07756 eV. For F2, the 10 largest terms g exp(−ΔE/kT), with ΔE in eV for the cell of 56 atoms above its lowest ordering, and g the number of arrangements that an ordering stands for:
1 × exp(−0.0000/0.07756) = 1
1 × exp(−0.5433/0.07756) = 0.0009076
1 × exp(−0.5444/0.07756) = 0.0008946
1 × exp(−0.6580/0.07756) = 0.0002067
1 × exp(−0.6609/0.07756) = 0.0001992
1 × exp(−0.6794/0.07756) = 0.0001569
1 × exp(−0.6801/0.07756) = 0.0001555
1 × exp(−0.7436/0.07756) = 6.858e-05
1 × exp(−0.8450/0.07756) = 1.855e-05
1 × exp(−0.8539/0.07756) = 1.654e-05
The other 1810 orderings add 4.503e-05.
Z = 1.003, so F = −kT ln Z = -0.0002 eV for the cell, or 0.00 meV/atom. The mean ΔE is 0.0016 eV, so S = ln Z + ⟨ΔE⟩/kT = 0.003 + 0.020 = 0.023 k for the cell, against ln 1820 = 7.507 k for a random arrangement.

For F2 against temperature: the mean energy and the free energy of the arrangements (meV/atom above the lowest state, without vibrations), their entropy and heat capacity (k per atom), the lowest ordering's share, and the Warren–Cowley parameters of nearest shared sites (Si-Ti), which are negative where unlike neighbours are commoner than by chance. Where the atoms' sizes differ much, that shell can miss the longer bonds, and since the parameters are normalised by the overall composition they can then pass their usual bounds. An ordering's symmetry copies count as arrangements here. A random arrangement's entropy is 0.134 k per atom.
100 K: E +0.8, F +0.8, S 0.000, C 0.000, lowest 100%, α -0.33
200 K: E +0.8, F +0.8, S 0.000, C 0.000, lowest 100%, α -0.33
300 K: E +0.8, F +0.8, S 0.000, C 0.000, lowest 100%, α -0.33
450 K: E +0.8, F +0.8, S 0.000, C 0.000, lowest 100%, α -0.33
600 K: E +0.8, F +0.8, S 0.000, C 0.000, lowest 100%, α -0.33
750 K: E +0.8, F +0.8, S 0.000, C 0.001, lowest 100%, α -0.33
900 K: E +0.8, F +0.8, S 0.000, C 0.003, lowest 100%, α -0.33
1050 K: E +0.9, F +0.8, S 0.001, C 0.007, lowest 99%, α -0.33
1200 K: E +1.0, F +0.8, S 0.002, C 0.012, lowest 98%, α -0.33
1500 K: E +1.6, F +0.7, S 0.007, C 0.029, lowest 94%, α -0.32
1800 K: E +2.6, F +0.4, S 0.014, C 0.052, lowest 86%, α -0.31

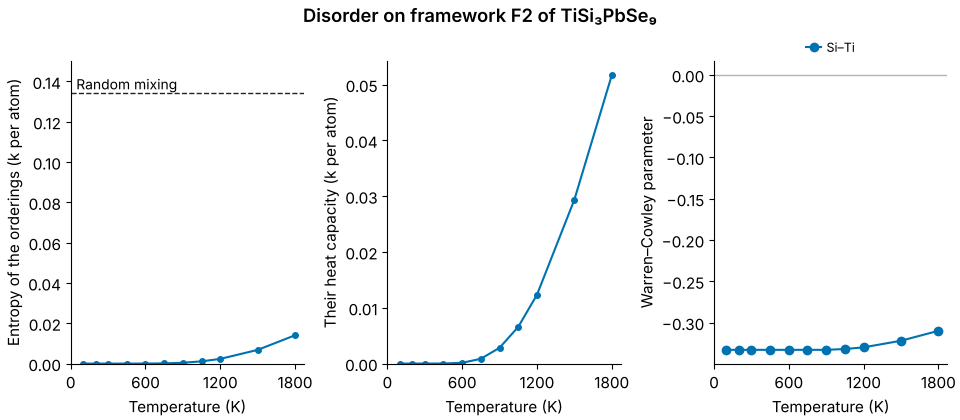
The orderings of framework F2 in equilibrium, without vibrations. Their entropy is 0.000 k per atom at 300 K and 0.000 at 900 K, against 0.134 for random mixing. A negative Warren–Cowley parameter means that unlike neighbours are commoner than by chance.

The lowest ordering of F2:
P1; a 6.081, b 14.497, c 16.543, α 84.7, β 88.3, γ 88.1
Ti 0.680 0.707 0.452
Ti 0.111 0.779 0.542
Ti 0.870 0.224 0.461
Ti 0.302 0.297 0.551
Si 0.981 0.844 0.948
Si 0.792 0.680 0.034
Si 0.465 0.920 0.840
Si 0.307 0.598 0.140
Si 0.244 0.693 0.332
Si 0.543 0.802 0.662
Si 0.192 0.322 0.970
Si 0.003 0.158 0.056
Si 0.676 0.404 0.863
Si 0.520 0.082 0.164
Si 0.440 0.202 0.341
Si 0.738 0.310 0.672
Pb 0.013 0.999 0.680
Pb 0.757 0.498 0.298
Pb 0.226 0.506 0.706
Pb 0.971 0.005 0.324
Se 0.970 0.625 0.528
Se 0.815 0.861 0.469
Se 0.912 0.799 0.681
Se 0.832 0.823 0.076
Se 0.449 0.677 0.598
Se 0.318 0.899 0.969
Se 0.944 0.701 0.906
Se 0.822 0.959 0.862
Se 0.874 0.694 0.313
Se 0.404 0.781 0.792
Se 0.338 0.813 0.401
Se 0.377 0.728 0.202
Se 0.594 0.539 0.794
Se 0.364 0.915 0.581
Se 0.426 0.576 0.408
Se 0.949 0.562 0.116
Se 0.610 0.955 0.242
Se 0.449 0.632 0.012
Se 0.166 0.142 0.534
Se 0.012 0.379 0.476
Se 0.108 0.309 0.690
Se 0.040 0.302 0.098
Se 0.644 0.190 0.603
Se 0.535 0.371 0.991
Se 0.153 0.179 0.928
Se 0.034 0.441 0.888
Se 0.070 0.205 0.323
Se 0.606 0.274 0.802
Se 0.534 0.327 0.405
Se 0.579 0.222 0.212
Se 0.377 0.048 0.762
Se 0.556 0.428 0.596
Se 0.618 0.089 0.422
Se 0.163 0.043 0.142
Se 0.389 0.464 0.210
Se 0.666 0.103 0.035
Ti has 6 Se at 2.41–2.77 Å; Si has 4 Se at 2.21–2.31 Å; Pb has 5 Se at 2.77–3.27 Å.
Volume 25.91 Å³/atom. Energy +0.8 meV/atom.

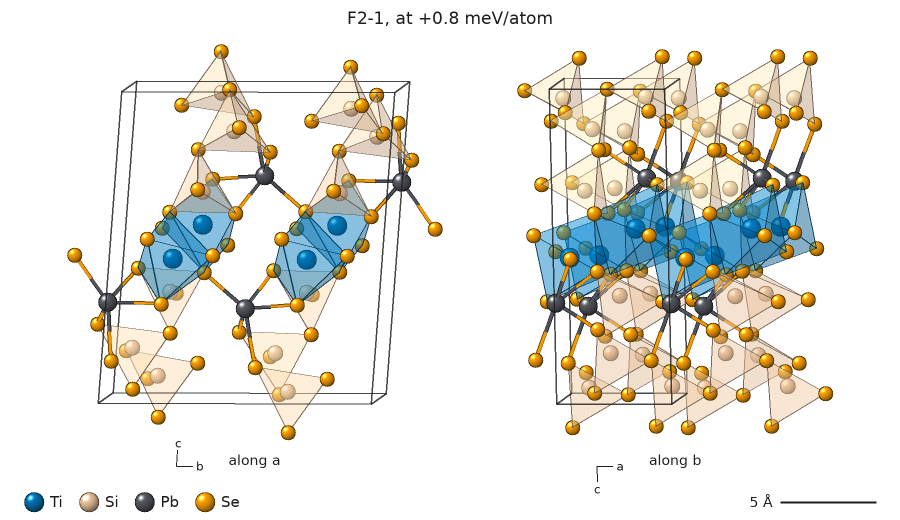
F2-1, at +0.8 meV/atom, seen along a (left) and along b (right), with its conventional cell outlined. Polyhedra are drawn round Ti and Si.

The special quasirandom structure of F2, relaxed:
P1; a 6.210, b 15.183, c 17.045, α 99.9, β 92.5, γ 99.2
Ti 0.600 0.777 0.345
Ti 0.740 0.322 0.020
Ti 0.308 0.423 0.123
Ti 0.428 0.222 0.655
Si 0.291 0.750 0.606
Si 0.139 0.842 0.064
Si 0.074 0.719 0.445
Si 0.261 0.677 0.972
Si 0.698 0.923 0.168
Si 0.700 0.591 0.871
Si 0.765 0.694 0.692
Si 0.958 0.276 0.555
Si 0.743 0.254 0.395
Si 0.857 0.155 0.932
Si 0.308 0.087 0.828
Si 0.274 0.314 0.314
Pb 0.075 0.940 0.327
Pb 0.277 0.516 0.698
Pb 0.723 0.478 0.286
Pb 0.893 0.039 0.642
Se 0.218 0.622 0.512
Se 0.159 0.850 0.537
Se 0.207 0.725 0.324
Se 0.261 0.818 0.940
Se 0.715 0.662 0.414
Se 0.817 0.893 0.043
Se 0.136 0.703 0.096
Se 0.348 0.953 0.158
Se 0.138 0.732 0.722
Se 0.772 0.797 0.219
Se 0.649 0.811 0.639
Se 0.652 0.716 0.818
Se 0.488 0.564 0.188
Se 0.708 0.912 0.431
Se 0.654 0.561 0.616
Se 0.051 0.561 0.885
Se 0.123 0.965 0.747
Se 0.587 0.633 0.996
Se 0.882 0.151 0.457
Se 0.811 0.378 0.494
Se 0.904 0.277 0.280
Se 0.881 0.293 0.893
Se 0.386 0.194 0.362
Se 0.412 0.377 0.990
Se 0.731 0.174 0.056
Se 0.940 0.452 0.112
Se 0.830 0.249 0.674
Se 0.408 0.303 0.190
Se 0.314 0.339 0.587
Se 0.327 0.224 0.789
Se 0.863 0.048 0.248
Se 0.384 0.448 0.390
Se 0.298 0.086 0.571
Se 0.645 0.044 0.839
Se 0.539 0.456 0.805
Se 0.182 0.108 0.953
Ti has 4 Se at 2.29–2.48 Å; Si has 4 Se at 2.20–2.33 Å; Pb has 3 or 5 Se at 2.74–3.31 Å (uncounted ones from 3.40).
Volume 27.84 Å³/atom. Energy +60.4 meV/atom.

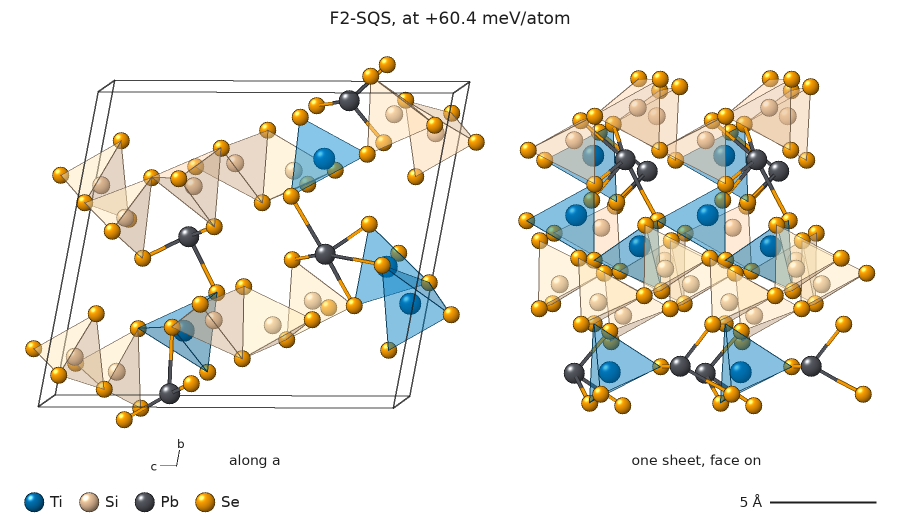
F2-SQS, at +60.4 meV/atom, seen along a (left) and as one sheet, face on (right), with its conventional cell outlined. Polyhedra are drawn round Ti and Si.

## Competing phases

87 phases of these elements were relaxed in the same potential. They are known or predicted structures, some with an element swapped. The lowest mixture of them with the composition TiSi3PbSe9, by shares of the atoms, with formation energies in eV per atom:
0.2143 of TiSe2 (P-3m1), -1.2148
0.2500 of SiPb2Se4 (P21/c), -0.5340
0.5357 of SiSe2 (P21/c), -0.5274
The mixture's formation energy is -0.6763 and that of the lowest state of TiSi3PbSe9 is -0.6161 eV per atom, so the crystal lies 60.3 meV/atom above the mixture at 0 K, without zero-point energy. At 0 K in this potential, TiSi3PbSe9 is unstable against decomposition into TiSe2, SiPb2Se4 and SiSe2. A competing phase that the list lacks would raise that height.

Other phases, with the space group that each started in, its formation energy in eV per atom and its height in meV per atom above that mixture's plane, which isn't unique, as the mixture has fewer phases than elements:
TiSe3 (P21/m) -0.931, 0
SiSe2 (I4/mcm) -0.516, +12
SiSe2 (Ibam) -0.516, +12
TiSe5 (Cmcm) -0.626, +21
PbSe (Fm-3m) -0.516, +23
Ti13Se24 (P-1) -1.245, +31
Ti2Se9 (P-1) -0.661, +37
PbSe (Cmcm) -0.497, +41
TiSe2 (C2/m) -1.171, +44
PbSe2 (I4/mcm) -0.332, +53
Ti7Se12 (P-1) -1.265, +69
Se (P3221) 0.000, +78
Se (P3121) 0.000, +78
Ti3Se5 (P-1) -1.276, +80
TiSe2 (C2/m) -1.129, +86
Ti5Se8 (C2/m) -1.299, +91
Se (P21/c) 0.020, +98
Ti2Se3 (P-31c) -1.308, +134
Ti2Se3 (R-3) -1.308, +134
Ti2Se3 (Cc) -1.306, +136
Ti2Se3 (P21/m) -1.305, +137
Ti3Se4 (P63/m) -1.316, +224
Ti3Se4 (C2/m) -1.311, +228
TiSe (P-6m2) -1.281, +502
TiSe (Pnma) -1.262, +521
TiSe (P63/mmc) -1.227, +556
TiSiSe (P4/nmm) -0.913, +751
Ti5Se4 (I4/m) -1.145, +828
Pb (Fm-3m) 0.000, +1000
Pb (P63/mmc) 0.005, +1004
Pb (P63/mmc) 0.009, +1008
Si (Fd-3m) 0.000, +1426
Si (P63/mmc) 0.014, +1440
Ti2Se (Pnnm) -0.906, +1445
Ti2Se (Pnma) -0.900, +1451
Si (P63/mmc) 0.103, +1529
TiSi2 (Cmcm) -0.496, +1617
TiSi2 (Fddd) -0.490, +1623
TiSi (Pnma) -0.708, +1749
TiPb2 (I4/mcm) -0.054, +1775
Ti8Se3 (C2/m) -0.745, +1814
Ti5Si4 (P41212) -0.738, +1834
Ti5Si4 (Pnma) -0.735, +1837
Ti11Se4 (C2/m) -0.727, +1852
Ti6Si5 (Ibam) -0.696, +1855
Ti45Se16 (C2/m) -0.715, +1879
Ti2Pb3 (Cmce) -0.104, +1891
Ti3Si2 (P4/mbm) -0.717, +1946
Ti3Se (P42/n) -0.682, +1953
Ti3Se (Cmcm) -0.678, +1958
Ti5Si3 (P63/mcm) -0.730, +1985
Ti20Pb9Se3 (Pmn21) -0.362, +2106
Ti5SiPb3 (P63/mcm) -0.295, +2135
Ti2Si (I4/mcm) -0.641, +2160
Ti6Pb5 (P63/mmc) -0.150, +2207
Ti6Pb5 (Immm) -0.138, +2219
Ti24Pb19 (P2/m) -0.140, +2248
Ti6Pb5 (Ibam) -0.094, +2263
Ti6SiPb2 (P-62m) -0.347, +2359
Ti9Se2 (Pbam) -0.482, +2386
Ti5Pb3 (P63/mcm) -0.124, +2431
Ti3Si (P42/n) -0.468, +2504
Ti3Si (I-4) -0.464, +2508
Ti2Pb (Pnma) -0.149, +2510
Ti2Pb (I4/mmm) -0.141, +2518
Ti2Pb (P63/mmc) -0.112, +2547
Ti3Si (Cmcm) -0.422, +2551
Ti5Pb2 (C2/m) -0.122, +2655
Ti3Pb (Cmcm) -0.136, +2730
Ti3Pb (Cmcm) -0.128, +2738
Ti3Pb (P63/mmc) -0.127, +2739
Ti3Pb (I4/mmm) -0.116, +2750
Ti4Pb (I4/m) -0.105, +2885
Ti5Si (R32) -0.252, +2892
Ti13Pb3 (Pmm2) -0.079, +2943
Ti5Pb (Cmmm) -0.083, +2990
Ti8Pb (I4/mmm) -0.043, +3168
Ti (P63/mmc) 0.000, +3488
Ti (P6/mmm) 0.010, +3498
Ti (Fm-3m) 0.069, +3557

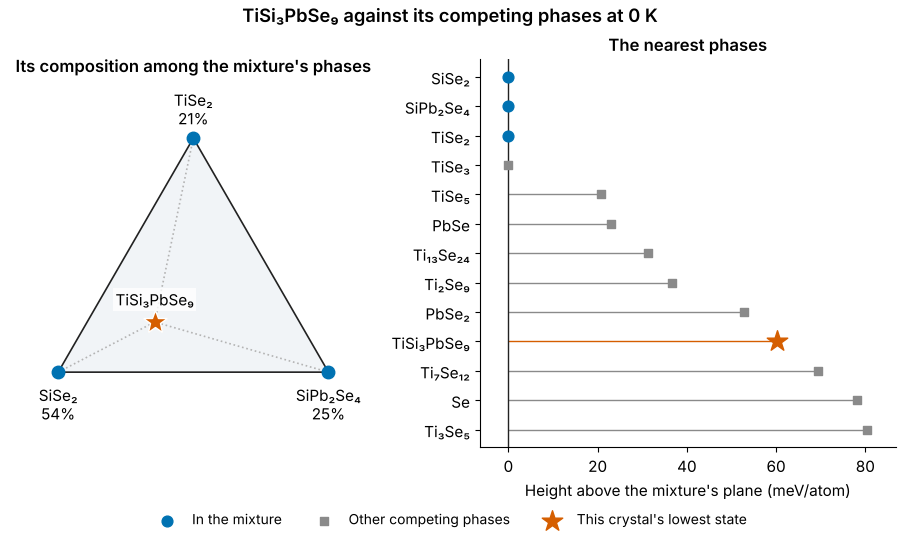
At 0 K the lowest state of TiSi3PbSe9 lies 60.3 meV/atom above the lowest mixture of the competing phases that were tried, which by shares of the atoms is 54% SiSe2, 25% SiPb2Se4 and 21% TiSe2. On the right, the lowest form of each nearby phase is set against a plane through the mixture's energies. With fewer phases than elements that plane isn't unique, so the other phases' heights depend on its choice.

## The polymorphs against temperature

A polymorph is one ordered structure, or one framework with all its orderings, and states of nearly the same structure count as one. Its free energy is its static energy, with the free energy of its own orderings if it has any, plus harmonic vibrations, which for a framework are interpolated between those of up to three orderings. The symmetry copies of a framework's lowest ordering don't count as entropy in it, though some may remain where its symmetry wasn't found. Polymorphs don't mix: at each temperature the crystal takes the one of lowest free energy. The harmonic estimate flatters floppy frameworks, above all when hot, and knows nothing of melting. Orderings are worked out for only a few frameworks at most, so any other polymorph has no entropy of mixing, and its free energy is an upper bound.

The polymorphs in order of free energy at 300 K, with the space group (at a tolerance of its own, so it can differ from the other tables') and the volume in Å³/atom of the lowest state, and the energy in meV per atom above the products: static, and then the free energy at 100, 300, 600 and 900 K:
F1, P1, 26.06: +61.0; +61.0, +60.6, +60.1, +60.9 (orderings of one framework)
F2, P-1, 25.91: +61.1; +61.1, +61.1, +60.9, +62.1 (orderings of one framework)
S15, P1, 26.61: +66.7; +66.5, +65.7, +64.6, +64.9
S13, P1, 26.40: +66.0; +66.2, +65.9, +65.5, +66.5
S27, P1, 26.74: +69.3; +69.0, +67.9, +66.3, +66.2
S59, P1, 27.57: +71.1; +70.4, +68.0, +64.5, +62.6
S56, P1, 27.41: +70.9; +70.2, +68.0, +64.9, +63.2
S45, P1, 27.40: +70.5; +70.0, +68.2, +65.5, +64.3
S48, P1, 27.50: +70.7; +70.2, +68.3, +65.5, +64.2
S26, Cm, 26.49: +69.1; +69.1, +68.4, +67.5, +68.0
S96, P1, 28.82: +73.3; +72.1, +68.8, +64.0, +60.6
S21, Cm, 25.79: +68.2; +68.6, +69.0, +69.6, +71.6
S91, P1, 28.10: +73.0; +71.9, +69.0, +64.7, +61.9
S17, Pm, 25.90: +66.8; +67.7, +69.1, +71.2, +74.7
S36, P1, 26.81: +69.8; +69.9, +69.2, +68.4, +69.0
S37, P1, 26.21: +70.0; +69.9, +69.3, +68.5, +69.1
S35, P-1, 26.04: +69.8; +69.8, +69.5, +69.0, +70.0
S97, P1, 27.70: +72.8; +72.0, +69.5, +65.3, +62.6 (its lowest state is S89)
S90, P1, 27.77: +72.8; +72.0, +69.6, +66.1, +64.0
S108, P1, 28.13: +73.9; +72.8, +69.8, +65.3, +62.3
S117, P1, 28.37: +74.1; +73.0, +70.2, +66.0, +63.3
S23, Pm, 25.94: +68.5; +69.3, +70.7, +72.7, +76.2
S151, P1, 27.71: +75.3; +74.0, +71.0, +66.4, +63.3
S404, P1, 25.94: +83.2; +83.1, +82.8, +82.2, +83.0 (vibrations borrowed from the most alike state)

Would TiSi3PbSe9 split into other compounds? At each temperature in K, its lowest polymorph, that polymorph's free energy in meV per atom above the products', so that it splits where this is positive, and the reaction:
0 (static): S1, +60.3; 2 TiSi3PbSe9 → 2 TiSe2 + SiPb2Se4 + 5 SiSe2
100: F1, +61.0; 2 TiSi3PbSe9 → 2 TiSe2 + SiPb2Se4 + 5 SiSe2
200: F1, +60.8; 2 TiSi3PbSe9 → 2 TiSe2 + SiPb2Se4 + 5 SiSe2
300: F1, +60.6; 2 TiSi3PbSe9 → 2 TiSe2 + SiPb2Se4 + 5 SiSe2
450: F1, +60.4; 2 TiSi3PbSe9 → 2 TiSe2 + SiPb2Se4 + 5 SiSe2
600: F1, +60.1; 2 TiSi3PbSe9 → 2 TiSe2 + SiPb2Se4 + 5 SiSe2
750: F1, +59.9; 2 TiSi3PbSe9 → 2 TiSe2 + SiPb2Se4 + 5 SiSe2
900: S96, +60.6; TiSi3PbSe9 → PbSe + TiSe2 + 3 SiSe2

In this potential, at 100, 200, 300, 450, 600 and 750 K TiSi3PbSe9 is unstable, and would split into SiPb2Se4, SiSe2 and TiSe2; at 900 K it is unstable, and would split into PbSe, SiSe2 and TiSe2. The products are the lowest mixture of the competing phases at each temperature, as ordered harmonic solids or ideal gases at 1 bar. There are no liquids, so a temperature at which a gas appears is rough. They form no solid solutions, which flatters a hot crystal. Nothing here says how fast it would split. Among the products at 0 K, SiSe2 came from a known structure with an element swapped.

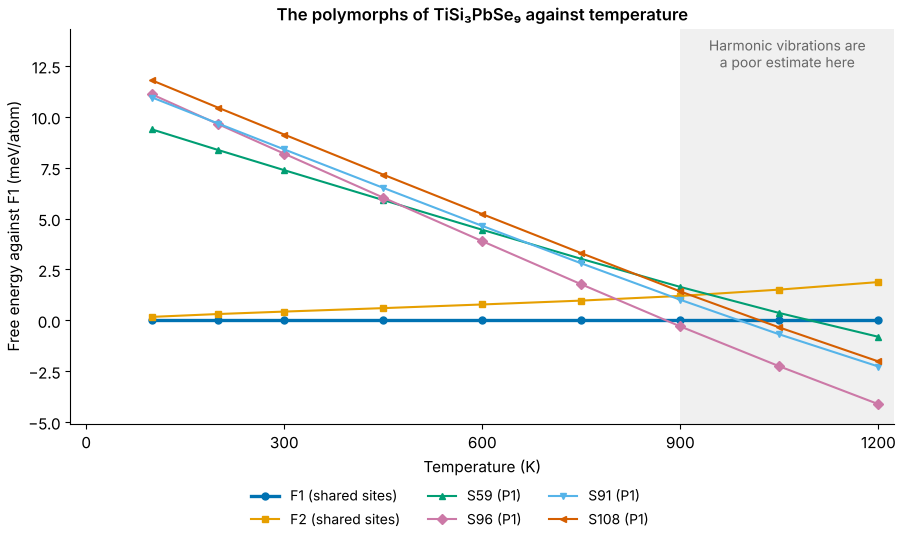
The free energies of the 6 polymorphs that come nearest to the lowest at some temperature up to 900 K, each with harmonic vibrations and any orderings of its own. The lowest is F1 from 100 to 750 K and S96 at 900 K. The next is F2 at 300 K, 0.4 meV/atom higher, and F1 at 900 K, 0.3 meV/atom higher.

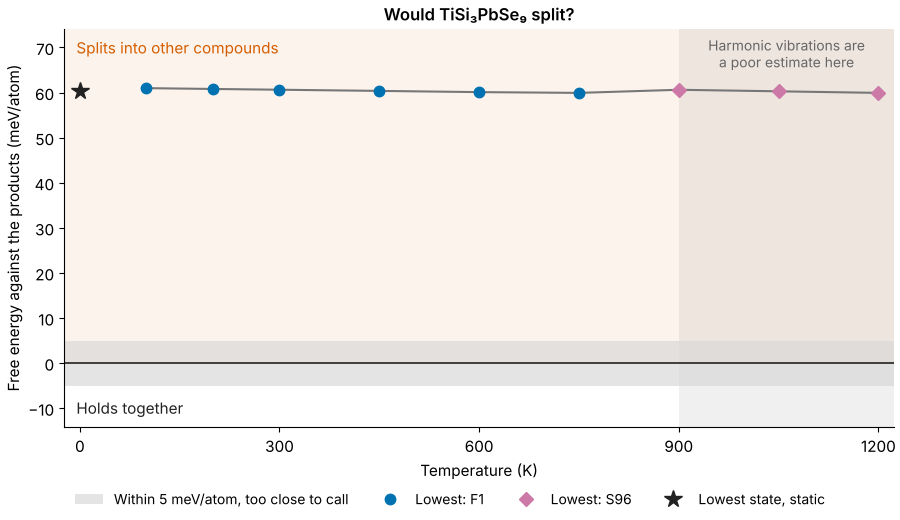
The free energy of the lowest polymorph against the lowest products at each temperature, in the learned potential with harmonic vibrations on both sides. It lies at +60.6 meV/atom at 300 K and +60.6 at 900 K. The products are SiPb2Se4, SiSe2 and TiSe2 at 300 K, and PbSe, SiSe2 and TiSe2 at 900 K. They form no solid solutions, and nothing is allowed to melt.
